# The orderings of Na4SrTe2F2 on framework F3

The nominal charges in Na4SrTe2F2 are Na +1, Sr +2, Te -2 and F -1. This lists ways in which its elements can be arranged on one framework, each relaxed, atoms and cell together. These energies come from a learned interatomic potential, not from DFT, and are for static structures at zero pressure.

Framework F3 was taken from state S73. In its cell of 36 atoms, Na and Sr share sites, which gives 4845 arrangements. With the shared sites taken as alike it has space group Pbam, and 16 symmetry operations map the cell on itself. Symmetry leaves 387 distinct ones, and all were relaxed. In 2 the atoms left the framework as they relaxed.

The mean cell, in Å and degrees: a 8.223, b 8.224, c 14.078, α 78.8, β 78.7, γ 109.4
Its other atoms, in fractional coordinates:
Te 0.209 0.423 0.367
Te 0.077 0.790 0.132
Te 0.791 0.577 0.632
Te 0.924 0.207 0.868
Te 0.710 0.924 0.368
Te 0.576 0.292 0.132
Te 0.292 0.076 0.633
Te 0.424 0.710 0.868
F 0.807 0.062 0.631
F 0.438 0.193 0.869
F 0.061 0.307 0.131
F 0.693 0.438 0.370
F 0.307 0.561 0.631
F 0.939 0.692 0.869
F 0.560 0.807 0.131
F 0.193 0.938 0.369
The shared sites:
1 0.502 0.004 0.001
2 0.002 0.001 0.499
3 0.850 0.884 0.763
4 0.619 0.154 0.733
5 0.882 0.347 0.267
6 0.651 0.615 0.237
7 0.344 0.548 0.109
8 0.952 0.657 0.394
9 0.657 0.454 0.891
10 0.051 0.342 0.606
11 0.995 0.497 0.000
12 0.500 0.498 0.499
13 0.351 0.388 0.764
14 0.113 0.649 0.732
15 0.386 0.850 0.267
16 0.148 0.112 0.237
17 0.842 0.047 0.110
18 0.449 0.157 0.392
19 0.155 0.951 0.891
20 0.550 0.844 0.606

Each line gives the elements on the shared sites in that order, the space group before relaxing if it isn't P1, the number of arrangements that symmetry makes the same as this one, the relaxed volume in Å³/atom, and the energy in meV per atom above the lowest state of Na4SrTe2F2 that the search found. These are the 100 lowest of the 387, in no order.

Na Na Na Na Na Na Sr Na Na Na Sr Sr Na Sr Na Na Na Na Na Na, ×16, 23.50, +39.1
Na Na Sr Na Na Na Na Na Na Na Sr Na Sr Na Na Na Na Sr Na Na, ×16, 23.45, +38.5
Na Na Na Sr Na Na Na Na Na Na Sr Na Na Sr Na Na Na Sr Na Na, ×16, 23.44, +38.7
Sr Na Na Na Na Na Na Na Na Na Na Sr Na Sr Na Na Na Sr Na Na, ×16, 23.43, +36.1
Na Na Sr Na Na Na Sr Na Na Na Na Na Na Sr Na Na Na Sr Na Na, ×16, 23.39, +39.2
Na Na Na Na Na Na Sr Na Na Na Sr Na Na Sr Na Na Na Sr Na Na, ×16, 23.41, +39.0
Na Na Na Na Na Na Na Na Na Na Na Na Na Na Na Na Sr Sr Sr Sr, C2/m, ×4, 23.27, +34.9
Na Na Na Sr Na Sr Na Na Na Na Sr Na Na Na Na Na Na Sr Na Na, ×16, 23.39, +37.8
Na Na Sr Na Na Na Na Sr Na Na Sr Na Na Na Na Na Na Sr Na Na, Cm, ×8, 23.38, +34.4
Na Na Na Na Na Na Sr Sr Na Na Sr Na Na Na Na Na Na Na Na Sr, ×16, 23.27, +32.5
Na Na Na Na Na Na Na Sr Na Na Na Na Na Sr Na Na Sr Na Sr Na, ×16, 23.34, +37.8
Na Na Na Na Na Sr Na Sr Na Na Na Na Na Sr Na Na Na Na Sr Na, ×16, 23.40, +38.7
Sr Sr Na Na Na Sr Na Na Na Na Sr Na Na Na Na Na Na Na Na Na, ×8, 23.37, +33.4
Na Na Na Na Na Na Sr Sr Na Na Na Na Na Sr Na Na Na Sr Na Na, ×16, 23.34, +35.4
Na Na Na Na Na Na Na Na Na Na Sr Sr Na Na Na Na Na Sr Sr Na, ×16, 23.40, +35.2
Na Sr Na Na Na Na Sr Na Na Na Na Na Na Sr Na Na Na Sr Na Na, ×16, 23.37, +37.4
Na Sr Na Na Na Sr Sr Na Na Na Na Na Na Na Na Na Na Na Sr Na, ×16, 23.34, +37.0
Na Sr Na Na Na Sr Na Na Na Na Sr Na Na Na Na Na Na Na Na Sr, ×16, 23.36, +36.7
Na Na Na Na Na Na Sr Sr Na Na Na Sr Na Sr Na Na Na Na Na Na, ×16, 23.43, +36.9
Na Na Na Na Na Na Sr Na Na Na Na Na Na Na Na Na Na Sr Sr Sr, Cm, ×8, 23.20, +31.7
Na Na Na Na Na Sr Na Sr Na Na Sr Na Na Na Na Na Na Na Na Sr, ×16, 23.31, +36.7
Sr Na Na Na Na Na Na Na Na Na Sr Na Na Na Na Na Na Sr Na Sr, Cm, ×4, 23.24, +30.0
Na Na Na Sr Na Na Na Sr Na Na Na Na Na Sr Na Na Na Sr Na Na, Cm, ×4, 23.42, +38.4
Na Na Sr Na Na Na Na Sr Na Na Na Na Sr Na Na Na Na Sr Na Na, Pm, ×4, 23.39, +38.3
Na Na Na Na Na Na Sr Sr Na Na Na Na Na Sr Na Na Na Na Sr Na, ×16, 23.28, +34.5
Na Na Na Na Na Na Na Sr Na Na Sr Na Sr Na Na Na Na Sr Na Na, Cm, ×8, 23.33, +34.9
Na Na Na Na Na Na Sr Na Na Sr Na Na Na Sr Na Na Na Sr Na Na, ×16, 23.31, +36.4
Na Na Na Na Na Na Sr Sr Na Sr Na Na Na Na Na Na Na Sr Na Na, Cm, ×8, 23.28, +38.3
Na Na Na Na Na Na Sr Na Na Na Na Na Na Sr Na Na Sr Sr Na Na, ×16, 23.32, +35.5
Na Na Na Na Sr Na Sr Na Na Na Na Sr Na Sr Na Na Na Na Na Na, ×16, 23.52, +39.5
Sr Na Na Na Na Na Sr Sr Na Na Na Na Na Sr Na Na Na Na Na Na, ×16, 23.34, +36.1
Na Na Na Na Na Na Na Na Na Na Sr Sr Na Sr Sr Na Na Na Na Na, ×8, 23.48, +37.8
Na Na Na Na Na Na Na Sr Na Na Sr Na Na Sr Na Na Na Sr Na Na, Cm, ×8, 23.40, +36.2
Na Sr Na Na Na Sr Na Na Na Na Sr Sr Na Na Na Na Na Na Na Na, Cm, ×8, 23.36, +35.9
Na Na Na Na Na Na Sr Sr Na Na Na Na Na Sr Na Na Na Na Na Sr, ×16, 23.31, +36.3
Sr Na Na Na Na Na Na Na Na Na Sr Na Na Na Na Na Na Sr Sr Na, Cm, ×8, 23.36, +38.9
Sr Na Na Na Na Na Na Na Na Na Sr Sr Na Na Na Na Na Sr Na Na, ×16, 23.31, +30.5
Na Sr Na Na Na Sr Na Na Na Na Sr Na Na Na Na Na Na Na Sr Na, ×16, 23.39, +36.3
Na Na Na Sr Na Sr Na Na Na Na Na Na Na Sr Na Na Na Sr Na Na, ×16, 23.44, +38.0
Na Na Sr Na Na Sr Na Na Na Na Na Na Sr Na Na Na Na Sr Na Na, ×16, 23.44, +38.3
Na Na Na Sr Na Sr Na Na Na Na Na Na Na Sr Na Sr Na Na Na Na, Cm, ×2, 23.48, +34.7
Sr Sr Na Na Na Sr Na Na Na Na Na Na Na Sr Na Na Na Na Na Na, ×8, 23.41, +34.6
Na Na Na Na Na Na Sr Sr Na Na Sr Na Na Na Na Na Na Sr Na Na, ×16, 23.42, +38.7
Na Na Sr Na Na Sr Na Na Na Na Sr Sr Na Na Na Na Na Na Na Na, Cm, ×8, 23.47, +37.9
Sr Na Na Na Na Sr Na Na Na Na Na Na Na Na Na Na Na Sr Na Sr, ×16, 23.45, +39.1
Na Na Na Na Na Na Sr Sr Na Na Sr Na Na Na Na Na Na Na Sr Na, ×16, 23.34, +39.6
Na Na Na Na Na Na Sr Na Na Sr Sr Na Na Na Na Na Na Sr Na Na, ×16, 23.25, +32.5
Na Na Na Na Na Na Na Sr Na Na Na Na Na Na Na Na Na Sr Sr Sr, Cm, ×8, 23.23, +35.4
Na Na Na Sr Na Na Sr Na Na Na Na Na Na Sr Na Na Na Sr Na Na, Cm, ×8, 23.33, +34.4
Na Na Sr Na Na Sr Na Na Na Na Sr Na Na Na Na Na Na Sr Na Na, ×16, 23.45, +39.1
Na Na Na Na Na Na Sr Sr Na Na Sr Sr Na Na Na Na Na Na Na Na, ×16, 23.45, +37.1
Na Na Na Na Na Na Na Sr Na Na Sr Na Na Na Na Na Na Sr Na Sr, ×16, 23.30, +34.6
Na Na Na Sr Sr Na Na Na Na Na Na Na Na Sr Sr Na Na Na Na Na, C2/m, ×2, 23.49, +35.5
Na Na Na Na Na Na Sr Na Na Na Na Na Na Sr Na Na Na Sr Na Sr, ×16, 23.38, +39.4
Na Sr Na Na Na Sr Na Na Na Na Sr Na Sr Na Na Na Na Na Na Na, C2/m, ×4, 23.37, +35.6
Sr Na Na Na Na Na Na Sr Na Na Sr Na Na Na Na Na Na Na Sr Na, Cm, ×8, 23.35, +38.6
Na Sr Na Sr Na Sr Na Na Na Na Na Na Na Sr Na Na Na Na Na Na, Cm, ×8, 23.49, +39.1
Sr Sr Na Na Na Na Na Na Na Na Sr Sr Na Na Na Na Na Na Na Na, C2/m, ×1, 23.21, +24.3
Sr Na Na Na Na Na Na Sr Na Na Sr Na Na Na Na Na Na Sr Na Na, Cm, ×4, 23.29, +31.1
Na Na Na Na Na Na Na Sr Na Na Sr Sr Na Na Na Na Na Na Na Sr, C2, ×8, 23.39, +37.0
Na Na Na Na Na Na Na Sr Sr Na Na Na Na Na Na Na Na Sr Sr Na, Pmc21, ×2, 23.23, +32.8
Sr Na Na Na Na Na Sr Na Na Na Na Na Na Sr Na Na Na Sr Na Na, ×16, 23.34, +36.0
Na Na Na Na Na Na Na Na Na Na Sr Sr Na Sr Na Na Na Sr Na Na, ×16, 23.52, +38.9
Na Na Na Na Na Na Sr Sr Na Na Na Na Na Na Na Na Na Sr Sr Na, Cm, ×8, 23.22, +33.2
Sr Na Sr Na Na Na Na Na Na Na Sr Na Na Na Na Na Na Sr Na Na, ×16, 23.34, +33.7
Na Na Na Na Na Na Sr Na Na Na Sr Sr Na Na Na Na Na Sr Na Na, ×16, 23.45, +37.0
Na Na Na Sr Na Na Sr Sr Na Na Na Na Na Sr Na Na Na Na Na Na, Cm, ×8, 23.34, +34.5
Na Na Na Na Na Na Na Sr Na Na Na Na Na Sr Na Na Na Sr Sr Na, ×16, 23.34, +36.9
Sr Na Na Na Sr Na Na Na Na Na Na Na Na Sr Na Na Na Sr Na Na, ×16, 23.41, +38.8
Sr Na Na Na Na Sr Na Na Na Na Na Sr Na Sr Na Na Na Na Na Na, ×8, 23.53, +37.7
Na Na Na Na Na Na Sr Sr Na Sr Sr Na Na Na Na Na Na Na Na Na, ×16, 23.34, +35.7
Sr Na Na Na Na Sr Na Sr Na Na Na Na Na Na Na Na Na Na Na Sr, ×16, 23.38, +35.9
Na Na Na Na Na Na Sr Na Na Na Sr Sr Na Na Na Na Na Na Sr Na, C2, ×8, 23.38, +37.3
Na Na Na Na Na Na Na Sr Na Na Na Na Na Na Na Na Sr Sr Sr Na, Cm, ×8, 23.29, +36.5
Sr Na Na Na Sr Na Na Na Na Na Na Sr Na Sr Na Na Na Na Na Na, C2, ×4, 23.46, +35.2
Sr Na Na Na Na Sr Na Na Na Na Na Na Na Sr Na Na Na Sr Na Na, ×16, 23.44, +37.4
Na Na Na Na Na Na Na Sr Na Sr Na Na Na Na Na Na Na Sr Sr Na, Cm, ×8, 23.24, +35.5
Na Na Na Na Na Na Sr Na Na Na Sr Na Na Na Na Na Na Sr Na Sr, ×16, 23.35, +35.5
Na Na Na Na Na Na Na Na Na Na Na Na Na Sr Na Na Sr Sr Sr Na, ×16, 23.34, +37.8
Na Na Na Na Na Sr Na Na Na Na Na Na Na Sr Na Na Na Sr Sr Na, ×16, 23.40, +38.7
Na Na Sr Na Na Na Sr Sr Na Na Na Na Na Sr Na Na Na Na Na Na, ×16, 23.39, +39.3
Na Na Na Na Na Na Sr Sr Na Na Sr Na Na Sr Na Na Na Na Na Na, ×16, 23.42, +39.2
Na Na Sr Na Na Na Na Na Na Na Sr Sr Na Na Na Na Na Sr Na Na, ×16, 23.42, +35.9
Sr Na Na Na Na Na Na Sr Na Na Na Na Na Sr Na Na Na Sr Na Na, ×8, 23.34, +33.2
Sr Na Na Na Na Sr Na Na Na Na Sr Sr Na Na Na Na Na Na Na Na, ×8, 23.43, +36.8
Na Sr Na Na Na Sr Na Na Na Na Sr Na Na Sr Na Na Na Na Na Na, Cm, ×8, 23.43, +38.7
Na Na Na Na Na Na Sr Sr Na Sr Na Na Na Sr Na Na Na Na Na Na, ×16, 23.38, +39.5
Sr Na Na Na Na Na Na Sr Na Na Sr Na Na Na Na Na Na Na Na Sr, C2/m, ×4, 23.17, +26.9
Na Na Na Na Na Na Sr Na Na Na Na Na Na Sr Na Na Na Sr Sr Na, ×16, 23.26, +34.3
Na Na Na Na Na Na Sr Na Na Na Na Sr Na Sr Na Na Na Sr Na Na, ×16, 23.43, +37.2
Sr Na Na Na Na Na Na Na Na Na Sr Na Na Sr Na Na Na Sr Na Na, ×16, 23.32, +34.1
Na Na Na Na Na Na Sr Sr Na Na Na Na Na Na Na Na Na Na Sr Sr, C2/m, ×4, 23.12, +28.3
Na Sr Na Na Na Na Na Na Na Na Sr Sr Na Na Na Na Na Sr Na Na, ×16, 23.39, +37.3
Na Na Na Na Na Na Na Sr Na Na Sr Na Na Na Na Na Na Sr Sr Na, ×16, 23.32, +35.0
Na Na Sr Na Na Na Na Sr Na Na Na Na Na Na Na Na Na Sr Sr Na, ×16, 23.37, +38.7
Na Na Na Na Na Na Sr Sr Na Na Na Na Na Na Na Na Na Sr Na Sr, Cm, ×8, 23.30, +38.4
Na Sr Na Na Na Na Sr Sr Na Na Na Na Na Sr Na Na Na Na Na Na, ×16, 23.36, +37.3
Sr Na Sr Na Na Sr Na Na Na Na Na Na Na Na Na Na Na Sr Na Na, ×16, 23.46, +38.9
Na Na Na Na Na Na Na Sr Na Na Sr Sr Na Na Na Na Na Na Sr Na, ×16, 23.40, +35.2
Sr Na Na Na Na Na Na Na Na Na Sr Sr Na Sr Na Na Na Na Na Na, ×8, 23.42, +34.9

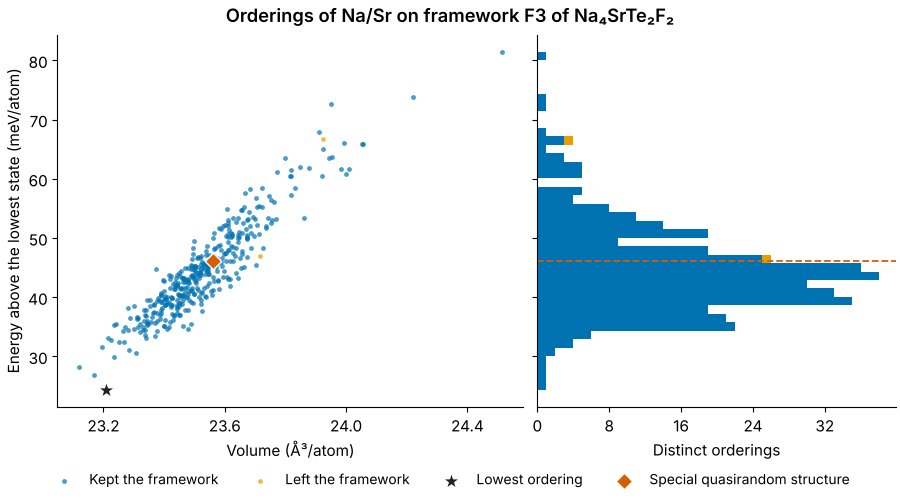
The 387 distinct orderings of Na/Sr in the 36-atom cell of framework F3 lie from +24.3 to +81.5 meV/atom once relaxed. The special quasirandom structure lies at +46.2. The mean over all arrangements is +44.7. In 2 the atoms left the framework.
